# The statistical mechanics of KEr3Te3Br18Cl4

The nominal charges in KEr3Te3Br18Cl4 are K +1, Er +3, Te +4, Br -1 and Cl -1. This works out the orderings within each of its polymorphs, which polymorph is lowest at each temperature, and whether it would split into other compounds. These energies come from a learned interatomic potential, not from DFT, and are for static structures at zero pressure. Heights are in meV per atom above the lowest state that the search found. A structure is given by its space group, its conventional cell in Å and degrees, and one atom of each site, with its Wyckoff position and fractional coordinates. Wave vectors and meshes refer to the primitive cell that was calculated, which isn't always the one printed. An atom's neighbours are those within 1.2 times the distance of its nearest, with each distance scaled by the two atoms' covalent radii, and any within the sum of those radii.

## Exchanges

The energy in eV to exchange two atoms and relax, from the cheapest to the dearest exchange tried:
In S1, in a cell of 58 atoms: Cl with Br, 0.08 to 0.29; K with Te, 0.93 to 4.05; K with Er, 1.02 to 2.27; Te with Er, 0.80 to 2.84.
In S101, in a cell of 58 atoms: Cl with Br, 0.10 to 0.27; K with Te, 1.12 to 3.67; K with Er, 0.96 to 2.41; Te with Er, 0.86 to 2.57.
In S452, in a cell of 58 atoms: Cl with Br, 0.07 to 0.26; K with Te, 0.75 to 4.21; K with Er, 1.37 to 2.32; Te with Er, 0.95 to 2.12.

## Framework F1

Framework F1 was taken from state S1. In its cell of 58 atoms, Cl and Br share sites, which gives 177232627 arrangements. With the shared sites taken as alike it has space group Cc, and 2 symmetry operations map the cell on itself. 4205 distinct ones were relaxed. A lattice cluster expansion proposed most of them, by importance sampling, but every energy is the potential's own.

At 900 K, kT = 0.07756 eV. For F1, the 10 largest terms g exp(−ΔE/kT), with ΔE in eV for the cell of 58 atoms above its lowest ordering, and g the number of arrangements that an ordering stands for:
556.3 × exp(−0.2702/0.07756) = 17.08
1840 × exp(−0.3633/0.07756) = 17.01
1444 × exp(−0.3460/0.07756) = 16.67
4006 × exp(−0.4265/0.07756) = 16.38
689.3 × exp(−0.2913/0.07756) = 16.12
3052 × exp(−0.4068/0.07756) = 16.1
3175 × exp(−0.4106/0.07756) = 15.93
6783 × exp(−0.4708/0.07756) = 15.66
2502 × exp(−0.3948/0.07756) = 15.4
1.04e+04 × exp(−0.5057/0.07756) = 15.32
The other 4195 orderings add 8370.
Z = 8532, so F = −kT ln Z = -0.7020 eV for the cell, or -12.10 meV/atom. The mean ΔE is 0.4400 eV, so S = ln Z + ⟨ΔE⟩/kT = 9.052 + 5.673 = 14.724 k for the cell, against ln 177232627 = 18.993 k for a random arrangement.

The lowest ordering of F1:
P1; a 6.830, b 16.807, c 17.490, α 87.9, β 79.4, γ 78.3
K 0.256 0.519 0.141
K 0.023 0.985 0.641
Er 0.012 0.167 0.166
Er 0.423 0.337 0.667
Er 0.896 0.613 0.434
Er 0.757 0.892 0.934
Er 0.175 0.991 0.006
Er 0.412 0.514 0.506
Te 0.422 0.256 0.267
Te 0.921 0.249 0.767
Te 0.509 0.721 0.241
Te 0.477 0.784 0.741
Te 0.630 0.945 0.485
Te 0.824 0.559 0.985
Br 0.142 0.110 0.773
Br 0.803 0.782 0.185
Br 0.831 0.723 0.685
Br 0.503 0.395 0.274
Br 0.017 0.877 0.795
Br 0.324 0.099 0.240
Br 0.665 0.406 0.741
Br 0.143 0.627 0.295
Br 0.936 0.015 0.154
Br 0.197 0.490 0.654
Br 0.343 0.778 0.619
Br 0.369 0.727 0.119
Br 0.719 0.245 0.900
Br 0.217 0.259 0.400
Br 0.740 0.956 0.342
Br 0.271 0.036 0.473
Br 0.556 0.469 0.973
Br 0.944 0.549 0.842
Br 0.731 0.560 0.166
Br 0.536 0.945 0.666
Br 0.762 0.184 0.317
Br 0.189 0.320 0.817
Br 0.726 0.075 0.512
Br 0.050 0.430 0.013
Br 0.108 0.640 0.999
Br 0.995 0.864 0.499
Br 0.629 0.751 0.413
Br 0.629 0.753 0.913
Br 0.679 0.245 0.109
Br 0.167 0.261 0.609
Br 0.658 0.184 0.696
Br 0.093 0.321 0.197
Br 0.376 0.653 0.786
Br 0.277 0.852 0.286
Br 0.235 0.149 0.018
Br 0.629 0.355 0.519
Cl 0.132 0.467 0.447
Cl 0.848 0.037 0.947
Cl 0.495 0.927 0.066
Cl 0.438 0.971 0.876
Cl 0.657 0.533 0.376
Cl 0.669 0.578 0.566
Cl 0.164 0.654 0.506
Cl 0.066 0.850 0.006
K has 9 Br at 3.19–3.78 Å; Er has 6 Br/Cl at 2.59–2.86 Å; Te has 3 to 6 Br at 2.46–2.97 Å (uncounted ones from 3.03).
Volume 33.32 Å³/atom. Energy 0.0 meV/atom.

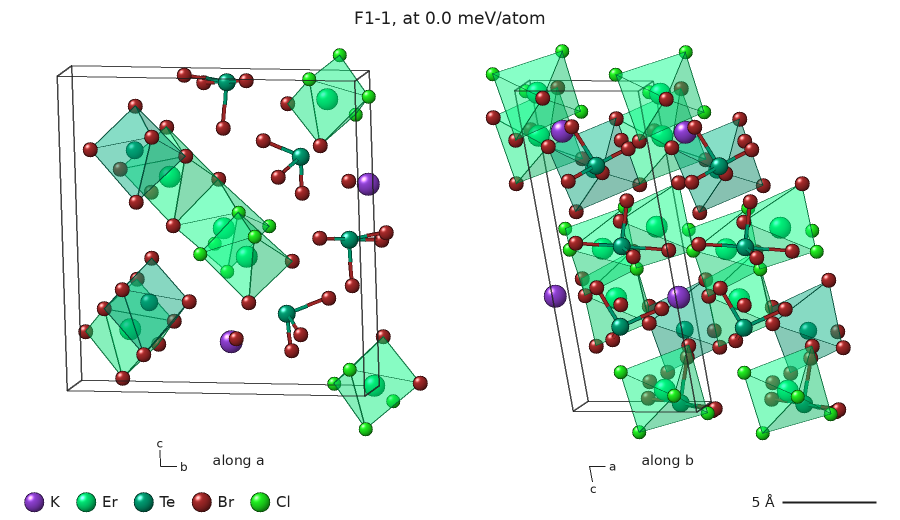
F1-1, at 0.0 meV/atom, seen along a (left) and along b (right), with its conventional cell outlined. Polyhedra are drawn round Er and Te where four to nine neighbours enclose it, and the bonds of K are left out.

The special quasirandom structure of F1, relaxed:
P1; a 6.877, b 16.781, c 17.565, α 88.8, β 80.3, γ 79.2
K 0.942 0.481 0.868
K 0.610 0.009 0.355
Er 0.328 0.831 0.830
Er 0.404 0.664 0.331
Er 0.954 0.391 0.568
Er 0.595 0.118 0.062
Er 0.173 0.011 0.987
Er 0.440 0.490 0.490
Te 0.902 0.746 0.735
Te 0.906 0.751 0.234
Te 0.479 0.289 0.760
Te 0.014 0.198 0.265
Te 0.058 0.050 0.510
Te 0.417 0.440 0.019
Br 0.830 0.958 0.048
Br 0.499 0.077 0.921
Br 0.287 0.034 0.127
Br 0.576 0.481 0.629
Br 0.828 0.424 0.425
Br 0.344 0.338 0.494
Br 0.000 0.890 0.230
Br 0.780 0.227 0.814
Br 0.118 0.606 0.731
Br 0.695 0.120 0.206
Br 0.631 0.902 0.752
Br 0.777 0.595 0.255
Br 0.079 0.383 0.708
Br 0.095 0.985 0.840
Br 0.321 0.511 0.346
Br 0.755 0.215 0.381
Br 0.233 0.281 0.879
Br 0.817 0.754 0.102
Br 0.816 0.734 0.604
Br 0.033 0.040 0.652
Br 0.792 0.954 0.514
Br 0.055 0.532 0.033
Br 0.395 0.445 0.162
Br 0.481 0.446 0.837
Br 0.217 0.812 0.680
Br 0.282 0.679 0.182
Br 0.544 0.570 0.997
Br 0.791 0.361 0.006
Br 0.358 0.128 0.501
Br 0.811 0.253 0.589
Br 0.008 0.762 0.890
Br 0.022 0.737 0.390
Br 0.515 0.817 0.304
Br 0.414 0.160 0.710
Br 0.401 0.853 0.976
Br 0.503 0.651 0.476
Cl 0.067 0.535 0.549
Cl 0.937 0.153 0.993
Cl 0.241 0.255 0.318
Cl 0.138 0.052 0.338
Cl 0.296 0.931 0.485
Cl 0.350 0.250 0.077
Cl 0.577 0.691 0.805
Cl 0.876 0.321 0.214
K has 8 Br/Cl at 3.20–3.83 Å (uncounted ones from 3.80); Er has 6 Br/Cl at 2.50–2.89 Å; Te has 3 to 6 Br/Cl at 2.31–2.97 Å (uncounted ones from 2.80).
Volume 33.83 Å³/atom. Energy +21.3 meV/atom.

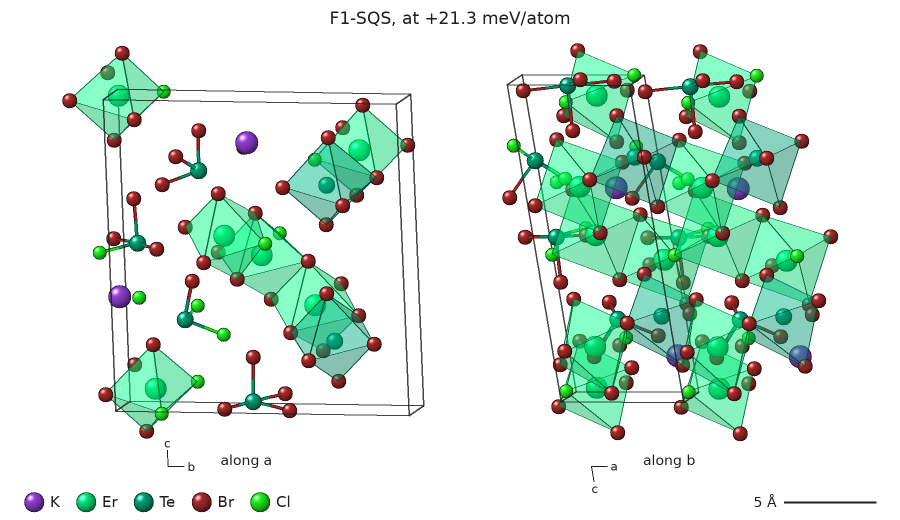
F1-SQS, at +21.3 meV/atom, seen along a (left) and along b (right), with its conventional cell outlined. Polyhedra are drawn round Er and Te where four to nine neighbours enclose it, and the bonds of K are left out.

## Framework F2

Framework F2 was taken from state S101. In its cell of 58 atoms, Cl and Br share sites, which gives 177232627 arrangements. With the shared sites taken as alike it has space group Cc, and 2 symmetry operations map the cell on itself. 1842 distinct ones were relaxed. A lattice cluster expansion proposed most of them, by importance sampling, but every energy is the potential's own. In 1 the atoms left the framework as they relaxed.

At 900 K, kT = 0.07756 eV. For F2, the 10 largest terms g exp(−ΔE/kT), with ΔE in eV for the cell of 58 atoms above its lowest ordering, and g the number of arrangements that an ordering stands for:
4902 × exp(−0.3624/0.07756) = 45.79
5462 × exp(−0.3822/0.07756) = 39.57
6092 × exp(−0.3918/0.07756) = 38.98
6959 × exp(−0.4050/0.07756) = 37.57
2675 × exp(−0.3309/0.07756) = 37.51
5762 × exp(−0.3908/0.07756) = 37.34
5995 × exp(−0.3957/0.07756) = 36.48
3999 × exp(−0.3650/0.07756) = 36.15
2252 × exp(−0.3218/0.07756) = 35.5
3.211e+04 × exp(−0.5288/0.07756) = 35.12
The other 1832 orderings add 7791.
Z = 8171, so F = −kT ln Z = -0.6986 eV for the cell, or -12.05 meV/atom. The mean ΔE is 0.4403 eV, so S = ln Z + ⟨ΔE⟩/kT = 9.008 + 5.677 = 14.686 k for the cell, against ln 177232627 = 18.993 k for a random arrangement.

The lowest ordering of F2:
P1; a 6.830, b 16.801, c 17.506, α 87.8, β 79.3, γ 78.3
K 0.259 0.519 0.139
K 0.028 0.983 0.638
Er 0.008 0.167 0.165
Er 0.424 0.335 0.665
Er 0.899 0.611 0.433
Er 0.760 0.891 0.933
Er 0.177 0.990 0.005
Er 0.415 0.512 0.505
Te 0.417 0.256 0.264
Te 0.921 0.246 0.764
Te 0.513 0.720 0.240
Te 0.481 0.782 0.740
Te 0.636 0.943 0.483
Te 0.828 0.559 0.984
Br 0.021 0.877 0.794
Br 0.145 0.626 0.294
Br 0.233 0.149 0.017
Br 0.632 0.353 0.517
Br 0.142 0.107 0.772
Br 0.807 0.780 0.184
Br 0.836 0.722 0.684
Br 0.499 0.395 0.272
Br 0.320 0.098 0.239
Br 0.667 0.403 0.739
Br 0.197 0.488 0.652
Br 0.347 0.776 0.619
Br 0.372 0.726 0.118
Br 0.717 0.243 0.897
Br 0.210 0.259 0.398
Br 0.747 0.954 0.340
Br 0.278 0.034 0.470
Br 0.560 0.468 0.971
Br 0.949 0.548 0.840
Br 0.733 0.559 0.165
Br 0.542 0.943 0.665
Br 0.935 0.014 0.152
Br 0.189 0.318 0.815
Br 0.732 0.073 0.510
Br 0.054 0.429 0.011
Br 0.111 0.640 0.998
Br 0.000 0.862 0.498
Br 0.632 0.750 0.412
Br 0.632 0.752 0.912
Br 0.676 0.244 0.107
Br 0.170 0.257 0.607
Br 0.658 0.181 0.694
Br 0.757 0.184 0.315
Br 0.380 0.652 0.786
Br 0.282 0.851 0.285
Br 0.089 0.321 0.195
Cl 0.850 0.036 0.946
Cl 0.497 0.926 0.065
Cl 0.135 0.466 0.446
Cl 0.070 0.849 0.005
Cl 0.672 0.576 0.565
Cl 0.442 0.970 0.875
Cl 0.660 0.532 0.375
Cl 0.167 0.653 0.506
K has 9 Br at 3.20–3.79 Å; Er has 6 Br/Cl at 2.59–2.86 Å; Te has 3 to 6 Br at 2.46–2.98 Å (uncounted ones from 3.03).
Volume 33.32 Å³/atom. Energy 0.0 meV/atom.

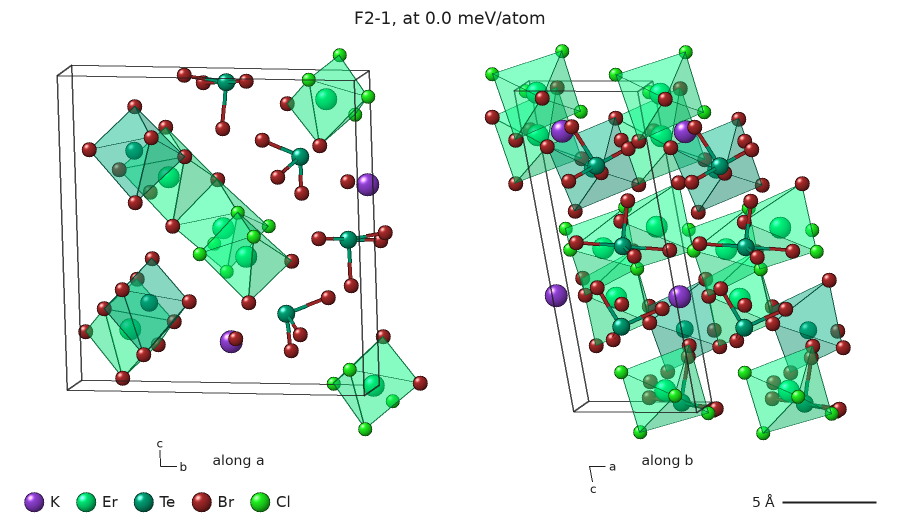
F2-1, at 0.0 meV/atom, seen along a (left) and along b (right), with its conventional cell outlined. Polyhedra are drawn round Er and Te where four to nine neighbours enclose it, and the bonds of K are left out.

The special quasirandom structure of F2, relaxed:
P1; a 6.877, b 16.700, c 17.596, α 88.7, β 79.9, γ 80.0
K 0.947 0.480 0.875
K 0.606 0.009 0.356
Er 0.300 0.838 0.829
Er 0.418 0.657 0.330
Er 0.958 0.398 0.574
Er 0.593 0.115 0.067
Er 0.166 0.014 0.989
Er 0.460 0.491 0.493
Te 0.879 0.746 0.736
Te 0.915 0.748 0.238
Te 0.476 0.292 0.763
Te 0.017 0.206 0.267
Te 0.057 0.048 0.508
Te 0.424 0.439 0.021
Br 0.698 0.120 0.209
Br 0.081 0.389 0.713
Br 0.824 0.958 0.052
Br 0.383 0.856 0.974
Br 0.497 0.079 0.925
Br 0.010 0.886 0.234
Br 0.773 0.230 0.818
Br 0.260 0.269 0.323
Br 0.099 0.608 0.733
Br 0.616 0.904 0.752
Br 0.347 0.500 0.347
Br 0.766 0.216 0.387
Br 0.229 0.283 0.883
Br 0.829 0.752 0.106
Br 0.799 0.733 0.604
Br 0.019 0.042 0.651
Br 0.791 0.951 0.511
Br 0.059 0.526 0.040
Br 0.414 0.447 0.162
Br 0.480 0.449 0.841
Br 0.082 0.993 0.842
Br 0.290 0.676 0.183
Br 0.548 0.571 0.998
Br 0.357 0.128 0.503
Br 0.806 0.260 0.598
Br 0.326 0.254 0.087
Br 0.982 0.766 0.891
Br 0.036 0.728 0.392
Br 0.281 0.031 0.130
Br 0.585 0.492 0.633
Br 0.526 0.813 0.307
Br 0.199 0.816 0.681
Br 0.848 0.335 0.218
Br 0.407 0.162 0.714
Br 0.550 0.684 0.807
Br 0.349 0.339 0.504
Cl 0.085 0.539 0.548
Cl 0.521 0.641 0.466
Cl 0.930 0.156 0.999
Cl 0.768 0.600 0.256
Cl 0.828 0.423 0.440
Cl 0.144 0.053 0.339
Cl 0.293 0.930 0.487
Cl 0.776 0.366 0.003
K has 7 or 8 Br/Cl at 3.12–3.56 Å; Er has 6 Br/Cl at 2.56–2.87 Å; Te has 3 to 6 Br/Cl at 2.32–2.98 Å (uncounted ones from 2.82).
Volume 33.79 Å³/atom. Energy +14.1 meV/atom.

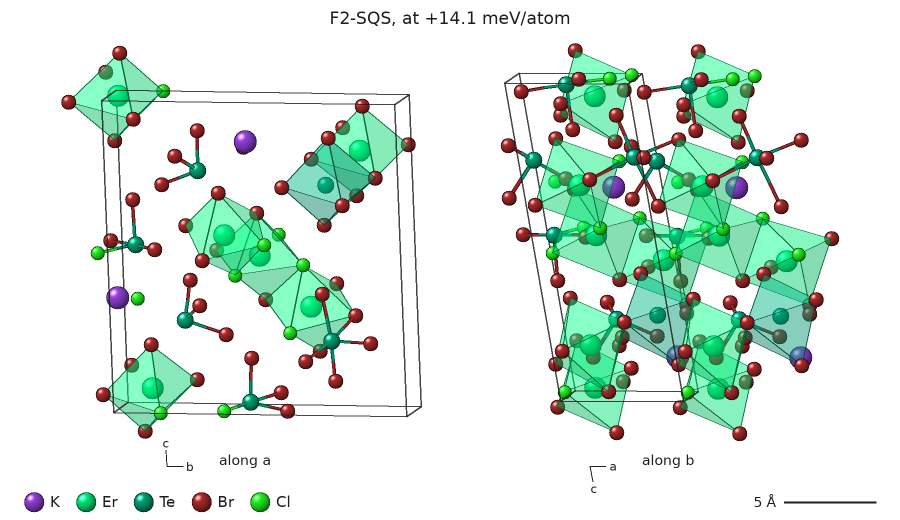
F2-SQS, at +14.1 meV/atom, seen along a (left) and along b (right), with its conventional cell outlined. Polyhedra are drawn round Er and Te where four to nine neighbours enclose it, and the bonds of K are left out.

## Framework F3

Framework F3 was taken from state S452. In its cell of 58 atoms, Cl and Br share sites, which gives 177232627 arrangements. With the shared sites taken as alike it has space group P1, and 2 symmetry operations map the cell on itself. 1845 distinct ones were relaxed. A lattice cluster expansion proposed most of them, by importance sampling, but every energy is the potential's own.

At 900 K, kT = 0.07756 eV. For F3, the 10 largest terms g exp(−ΔE/kT), with ΔE in eV for the cell of 58 atoms above its lowest ordering, and g the number of arrangements that an ordering stands for:
8307 × exp(−0.4396/0.07756) = 28.7
5565 × exp(−0.4104/0.07756) = 28.01
4030 × exp(−0.3856/0.07756) = 27.94
6114 × exp(−0.4218/0.07756) = 26.56
775.6 × exp(−0.2623/0.07756) = 26.34
1964 × exp(−0.3359/0.07756) = 25.83
1619 × exp(−0.3210/0.07756) = 25.82
2280 × exp(−0.3475/0.07756) = 25.81
2438 × exp(−0.3530/0.07756) = 25.7
6876 × exp(−0.4335/0.07756) = 25.7
The other 1835 orderings add 5242.
Z = 5509, so F = −kT ln Z = -0.6681 eV for the cell, or -11.52 meV/atom. The mean ΔE is 0.4230 eV, so S = ln Z + ⟨ΔE⟩/kT = 8.614 + 5.455 = 14.069 k for the cell, against ln 177232627 = 18.993 k for a random arrangement.

The lowest ordering of F3:
P1; a 11.664, b 12.462, c 13.774, α 81.4, β 85.7, γ 87.5
K 0.796 0.407 0.743
K 0.796 0.907 0.243
Er 0.243 0.404 0.094
Er 0.434 0.927 0.354
Er 0.540 0.697 0.620
Er 0.243 0.904 0.594
Er 0.434 0.427 0.854
Er 0.539 0.196 0.120
Te 0.961 0.604 0.226
Te 0.925 0.260 0.240
Te 0.470 0.393 0.525
Te 0.961 0.105 0.726
Te 0.925 0.760 0.741
Te 0.470 0.893 0.025
Br 0.993 0.430 0.082
Br 0.988 0.214 0.859
Br 0.918 0.419 0.372
Br 0.880 0.614 0.886
Br 0.194 0.446 0.891
Br 0.943 0.622 0.620
Br 0.987 0.769 0.092
Br 0.150 0.240 0.255
Br 0.207 0.562 0.214
Br 0.287 0.805 0.006
Br 0.358 0.545 0.672
Br 0.479 0.771 0.232
Br 0.606 0.257 0.464
Br 0.457 0.020 0.869
Br 0.671 0.532 0.546
Br 0.745 0.139 0.730
Br 0.703 0.823 0.697
Br 0.635 0.829 0.448
Br 0.994 0.930 0.582
Br 0.987 0.713 0.360
Br 0.919 0.919 0.873
Br 0.880 0.113 0.386
Br 0.194 0.946 0.391
Br 0.943 0.122 0.119
Br 0.987 0.269 0.591
Br 0.150 0.741 0.756
Br 0.208 0.063 0.713
Br 0.288 0.304 0.506
Br 0.358 0.045 0.172
Br 0.479 0.271 0.733
Br 0.605 0.757 0.964
Br 0.458 0.520 0.369
Br 0.671 0.031 0.046
Br 0.745 0.638 0.230
Br 0.703 0.323 0.197
Br 0.635 0.329 0.948
Cl 0.362 0.753 0.497
Cl 0.592 0.074 0.292
Cl 0.412 0.026 0.511
Cl 0.409 0.828 0.714
Cl 0.362 0.253 0.997
Cl 0.592 0.574 0.792
Cl 0.412 0.526 0.012
Cl 0.408 0.328 0.214
K has 8 Br/Cl at 3.19–3.67 Å; Er has 7 Br/Cl at 2.61–2.96 Å; Te has 3 to 6 Br at 2.47–2.90 Å.
Volume 34.01 Å³/atom. Energy +6.5 meV/atom.

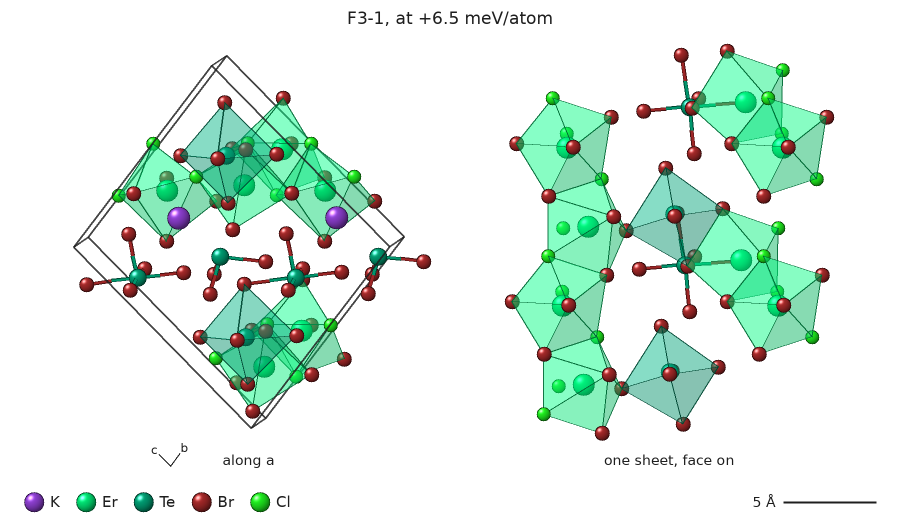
F3-1, at +6.5 meV/atom, seen along a (left) and as one sheet, face on (right), with its conventional cell outlined. Polyhedra are drawn round Er and Te where four to nine neighbours enclose it, and the bonds of K are left out.

The special quasirandom structure of F3, relaxed:
P1; a 11.616, b 12.784, c 13.671, α 81.2, β 85.3, γ 88.4
K 0.770 0.374 0.723
K 0.788 0.902 0.230
Er 0.243 0.411 0.106
Er 0.441 0.935 0.349
Er 0.555 0.704 0.619
Er 0.242 0.912 0.592
Er 0.440 0.432 0.860
Er 0.542 0.200 0.112
Te 0.953 0.593 0.230
Te 0.917 0.250 0.239
Te 0.470 0.409 0.519
Te 0.952 0.091 0.725
Te 0.929 0.753 0.744
Te 0.477 0.901 0.021
Br 0.360 0.753 0.491
Br 0.421 0.044 0.513
Br 0.412 0.832 0.724
Br 0.337 0.254 0.993
Br 0.619 0.571 0.798
Br 0.447 0.517 0.039
Br 0.398 0.306 0.240
Br 0.995 0.415 0.081
Br 0.960 0.201 0.861
Br 0.905 0.410 0.370
Br 0.895 0.617 0.896
Br 0.210 0.494 0.906
Br 0.992 0.763 0.106
Br 0.134 0.237 0.262
Br 0.297 0.802 0.013
Br 0.370 0.552 0.677
Br 0.511 0.787 0.227
Br 0.603 0.278 0.452
Br 0.447 0.032 0.870
Br 0.677 0.547 0.532
Br 0.735 0.108 0.720
Br 0.641 0.844 0.448
Br 0.994 0.925 0.581
Br 0.976 0.686 0.373
Br 0.922 0.912 0.875
Br 0.870 0.109 0.387
Br 0.199 0.957 0.388
Br 0.981 0.255 0.590
Br 0.150 0.744 0.752
Br 0.200 0.061 0.718
Br 0.283 0.321 0.514
Br 0.361 0.042 0.166
Br 0.488 0.289 0.726
Br 0.612 0.777 0.947
Br 0.452 0.530 0.360
Br 0.676 0.043 0.035
Cl 0.599 0.077 0.283
Cl 0.939 0.622 0.637
Cl 0.193 0.550 0.220
Cl 0.714 0.810 0.688
Cl 0.939 0.122 0.128
Cl 0.754 0.627 0.230
Cl 0.702 0.310 0.172
Cl 0.619 0.317 0.940
K has 7 or 9 Br/Cl at 3.20–3.87 Å (uncounted ones from 3.76); Er has 7 Br/Cl at 2.56–3.06 Å; Te has 3 to 6 Br/Cl at 2.34–2.95 Å (uncounted ones from 2.82).
Volume 34.48 Å³/atom. Energy +28.0 meV/atom.

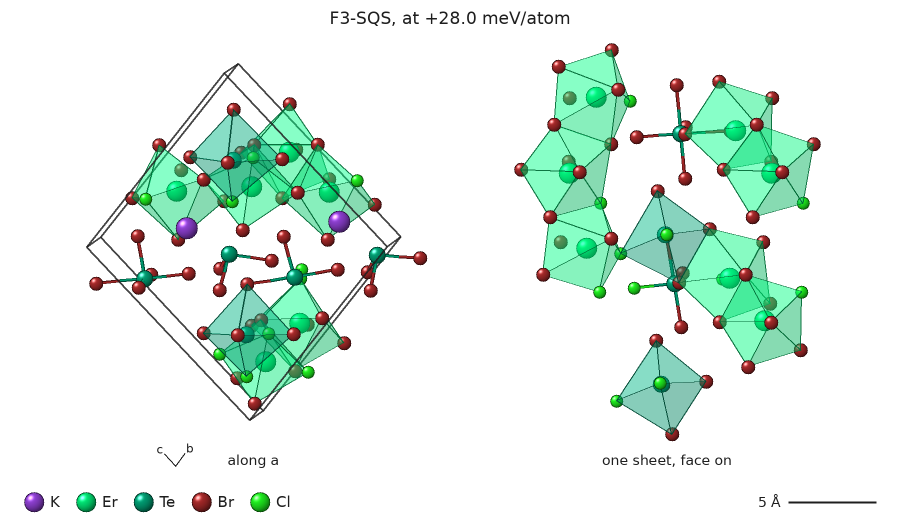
F3-SQS, at +28.0 meV/atom, seen along a (left) and as one sheet, face on (right), with its conventional cell outlined. Polyhedra are drawn round Er and Te where four to nine neighbours enclose it, and the bonds of K are left out.

## Competing phases

195 phases of these elements were relaxed in the same potential. They are known or predicted structures, some with an element swapped. The lowest mixture of them with the composition KEr3Te3Br18Cl4, by shares of the atoms, with formation energies in eV per atom:
0.2266 of ErBr3 (C2/m), -2.1381
0.0591 of K2ErBr5 (Pnma), -2.1048
0.1970 of KEr2Cl7 (P21/c), -2.4705
0.5172 of TeBr4 (I41/amd), -0.3536
The mixture's formation energy is -1.2786 and that of the lowest state of KEr3Te3Br18Cl4 is -1.2336 eV per atom, so the crystal lies 45.0 meV/atom above the mixture at 0 K, without zero-point energy. At 0 K in this potential, KEr3Te3Br18Cl4 is unstable against decomposition into ErBr3, K2ErBr5, KEr2Cl7 and TeBr4. A competing phase that the list lacks would raise that height.

Other phases, with the space group that each started in, its formation energy in eV per atom and its height in meV per atom above that mixture's plane, which isn't unique, as the mixture has fewer phases than elements:
Te2Br (Pnma) -0.157, 0
TeBr4 (C2/c) -0.353, +1
K2TeBr6 (P21/c) -1.114, +3
K2TeBr6 (P4/mnc) -1.114, +3
Te2Br (C2/m) -0.153, +4
TeBr (C2/m) -0.223, +5
TeBr4 (Pmn21) -0.349, +5
Te3Br2 (P21/c) -0.179, +6
K2ErCl5 (Pnma) -2.405, +9
K2TeBr6 (Fm-3m) -1.107, +10
K2TeBr6 (I4/m) -1.107, +10
ErBrCl2 (C2/m) -2.371, +14
Te (P3221) 0.000, +17
Te (P3121) 0.000, +17
Te (Cmmm) 0.000, +17
ErCl3 (P42/mnm) -2.488, +20
ErCl3 (R-3c) -2.487, +21
TeBr (P-1) -0.205, +22
ErCl3 (C2/m) -2.486, +23
ErBr3 (Cmcm) -2.113, +26
K3ErBr6 (R-3) -2.064, +34
TeBr3 (Cm) -0.295, +38
KErCl4 (P2/c) -2.407, +38
ErBrCl2 (Pm) -2.346, +40
K3ErCl6 (P21/c) -2.354, +41
K3ErCl6 (P21/c) -2.350, +44
K3Er2Br9 (R-3c) -2.058, +52
Te3Br (P-1) -0.068, +54
K3ErBr6 (C2) -2.044, +54
ErBr3 (P63/m) -2.083, +55
TeBr (Aea2) -0.171, +56
TeBr2 (P1) -0.240, +57
K2TeBr4 (I4/mmm) -1.251, +61
Te5Br2 (C2/c) -0.071, +66
KBr (Fm-3m) -1.998, +74
Te (Pm-3m) 0.066, +83
K6Br5Cl (C2/m) -2.025, +88
K5Br4Cl (I4/m) -2.030, +91
K4Br3Cl (Cmmm) -2.038, +95
Te3Cl2 (P21/c) -0.285, +98
K3Br2Cl (P-3m1) -2.054, +100
KBr (P63/mmc) -1.970, +101
Te2Cl (Pnma) -0.220, +102
K8Br5Cl3 (R-3m) -2.060, +104
K2BrCl (R-3m) -2.083, +112
TeBr3Cl (P41) -0.340, +112
K3BrCl2 (P-3m1) -2.114, +122
KBr (Pm-3m) -1.948, +123
ErBr4 (C2/m) -1.673, +125
K4BrCl3 (Cmmm) -2.127, +130
K5BrCl4 (R-3m) -2.139, +130
K6BrCl5 (C2/m) -2.144, +134
TeBrCl (P1) -0.326, +136
K2TeCl6 (P21/c) -1.308, +139
KCl (Fm-3m) -2.177, +141
TeCl (C2/m) -0.325, +149
K2TeCl6 (Fm-3m) -1.293, +154
K5Br2Cl3 (C2/m) -2.059, +161
K2TeCl4 (I4/mmm) -1.423, +170
KCl (P63/mmc) -2.147, +172
TeCl (P-1) -0.293, +182
KCl (Pm-3m) -2.127, +191
TeBrCl3 (P41) -0.456, +194
TeCl4 (C2/c) -0.551, +198
TeCl4 (I41/amd) -0.551, +198
KTeCl5 (Cc) -0.996, +201
TeCl4 (Pmn21) -0.544, +204
ErCl4 (C2/m) -1.964, +230
K3Br5 (P1) -1.418, +245
KBr2 (C2/m) -1.282, +245
KBr3 (Pnma) -1.006, +248
K3Te22 (I4/m) -0.209, +251
KTe6 (C2/c) -0.285, +259
KBrCl (C2/m) -1.431, +260
KTeCl6 (C2/c) -0.832, +332
KBr4 (P1) -0.758, +333
KBr2Cl (Cm) -1.021, +357
ErCl5 (Pm) -1.620, +363
Er2Br5 (P21/m) -2.014, +367
KTe4 (P21/c) -0.383, +371
KBr7 (Cmcm) -0.463, +383
K8Br4Cl3 (C2/m) -1.896, +383
KBrCl2 (P21/c) -1.106, +396
KCl2 (C2/m) -1.421, +435
Br2 (Cmce) 0.000, +438
K6TeBr4 (Cmcm) -1.738, +444
TeCl6 (R-3) -0.354, +447
K6Br5 (C2/m) -1.773, +447
KTe3 (P21/c) -0.471, +468
TeCl6 (P4/mnc) -0.328, +473
K6Br2Cl3 (C2/m) -1.868, +487
K2Te5 (C2/m) -0.583, +488
K2Te5 (Cmcm) -0.580, +491
Br2 (Fddd) 0.056, +493
K6TeCl4 (Cmcm) -1.865, +497
Br7Cl (Cm) 0.001, +500
K6Cl5 (C2/m) -1.934, +510
K2Te5 (P212121) -0.550, +521
Br13Cl3 (Cm) 0.001, +531
KBrCl3 (P1) -0.849, +539
KCl3 (Pnma) -1.058, +567
Br3Cl (P-1) 0.011, +572
K2Br3Cl6 (C2/c) -0.683, +618
K3Cl8 (P-1) -1.069, +619
Br5Cl3 (Pm) -0.004, +619
K4Br3 (R-3m) -1.682, +623
Br7Cl3 (Pm) 0.047, +633
KTe2 (C2/m) -0.610, +636
Br2Cl (P-1) 0.037, +640
K4Br2Cl (R-3m) -1.731, +644
KCl3 (R-3m) -0.968, +657
Br13Cl7 (Pm) 0.047, +657
Br3Cl2 (P1) 0.025, +660
K4BrCl2 (R-3m) -1.782, +665
K2Te3 (Pnma) -0.822, +670
Br2 (Immm) 0.234, +672
BrCl (Cmc21) -0.007, +678
K4Cl3 (R-3m) -1.837, +680
BrCl (P21/c) 0.000, +685
K2Te3 (Cmc21) -0.805, +687
KBrCl4 (I4/mcm) -0.621, +691
KBrCl6 (C2/m) -0.505, +712
KCl5 (Cm) -0.673, +721
KBrCl4 (P21/c) -0.590, +722
BrCl (Cmcm) 0.045, +730
K2BrCl8 (P-1) -0.652, +739
ErTeCl (Pmmn) -1.983, +747
KErTe4 (P4/nbm) -1.086, +749
KBr2Cl6 (C2/c) -0.351, +779
BrCl2 (C2/m) 0.027, +794
BrCl3 (Cmc21) 0.016, +824
K3Br2 (R-3m) -1.554, +844
BrCl5 (P1) 0.024, +873
KTe (P-62m) -0.978, +883
KTe (P63/mmc) -0.974, +887
KTe (Pbam) -0.972, +889
K3TeCl (P21/m) -1.516, +897
Cl2 (Cmce) 0.000, +932
BrCl4 (P1) 0.108, +941
Cl2 (P42/ncm) 0.080, +1012
K5Te4 (C2/m) -0.969, +1097
KErTe2 (R-3m) -1.618, +1127
K5Te3 (I4/m) -1.134, +1188
Br2 (Pm-3m) 0.758, +1195
K2Te (Fm-3m) -1.175, +1301
K2Te (Pnma) -1.165, +1311
K2Te (P63/mmc) -1.138, +1338
Er5Br8 (C2/m) -1.705, +1348
Er2Cl3 (C2/m) -1.986, +1468
Er2Br3 (C2/m) -1.681, +1477
Er6Br7 (C2/m) -1.431, +2146
ErBr (R-3m) -1.362, +2476
ErCl (R-3m) -1.584, +2502
ErBr (P-3m1) -1.305, +2533
K (Fm-3m) 0.000, +3705
K (R-3m) 0.001, +3707
K (P63/mmc) 0.001, +3707
K (Im-3m) 0.003, +3708
Er (P63/mmc) 0.000, +7239
Er (R-3m) 0.008, +7247
Er (P63/mmc) 0.013, +7252
Er (Fm-3m) 0.029, +7268

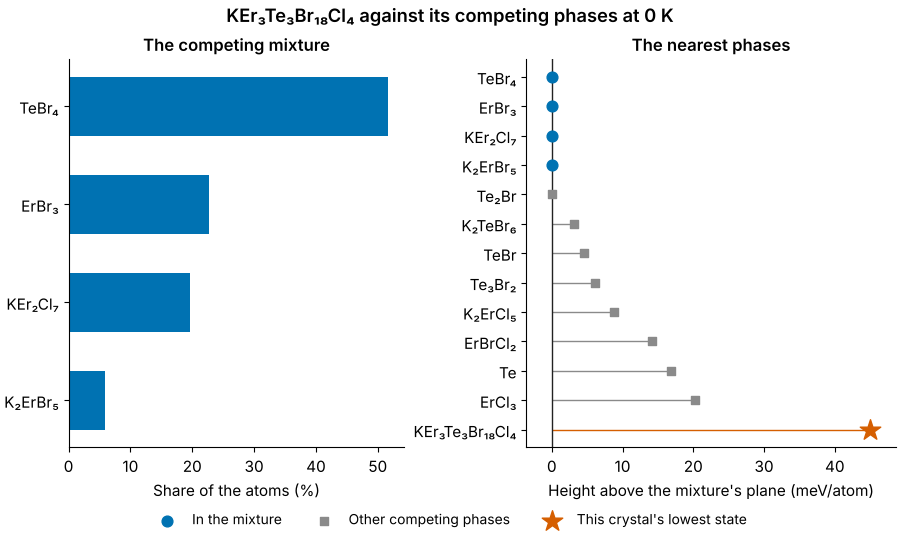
At 0 K the lowest state of KEr3Te3Br18Cl4 lies 45.0 meV/atom above the lowest mixture of the competing phases that were tried, which by shares of the atoms is 52% TeBr4, 23% ErBr3, 20% KEr2Cl7 and 5.9% K2ErBr5. On the right, the lowest form of each nearby phase is set against a plane through the mixture's energies. With fewer phases than elements that plane isn't unique, so the other phases' heights depend on its choice.

## The polymorphs against temperature

A polymorph is one ordered structure, or one framework with all its orderings, and states of nearly the same structure count as one. Its free energy is its static energy, with the free energy of its own orderings if it has any, plus harmonic vibrations, which for a framework are interpolated between those of up to three orderings. The symmetry copies of a framework's lowest ordering don't count as entropy in it, though some may remain where its symmetry wasn't found. Polymorphs don't mix: at each temperature the crystal takes the one of lowest free energy. The harmonic estimate flatters floppy frameworks, above all when hot, and knows nothing of melting. Orderings are worked out for only a few frameworks at most, so any other polymorph has no entropy of mixing, and its free energy is an upper bound.

The polymorphs in order of free energy at 300 K, with the space group (at a tolerance of its own, so it can differ from the other tables') and the volume in Å³/atom of the lowest state, and the energy in meV per atom above the products: static, and then the free energy at 100, 300, 600 and 900 K:
F1, P1, 33.32: +45.0; +43.9, +40.8, +33.8, +56.0 (orderings of one framework, which takes in F2)
S542, P1, 34.73: +52.7; +51.4, +48.9, +45.2, +73.2 (its lowest state is S530)
F3, P1, 34.01: +51.5; +51.2, +49.1, +44.0, +68.3 (orderings of one framework)
S620, P1, 34.62: +54.8; +53.6, +51.5, +48.3, +76.4
S639, P1, 34.19: +55.3; +54.0, +51.6, +48.0, +76.0
S1022, P1, 36.01: +58.8; +56.5, +52.1, +45.6, +70.7
S642, P1, 33.75: +55.4; +54.3, +52.3, +49.4, +78.1
S725, P1, 34.99: +56.6; +55.2, +52.4, +48.3, +75.8
S676, P1, 34.15: +56.2; +55.0, +52.7, +49.4, +77.7
S672, P1, 34.89: +56.1; +55.0, +53.1, +50.2, +79.0
S612, P1, 33.81: +54.6; +54.1, +53.2, +51.8, +82.1 (its lowest state is S606)
S648, P1, 33.83: +55.6; +54.9, +53.7, +52.0, +81.9
S619, P1, 33.56: +54.8; +54.4, +53.9, +53.1, +83.9
S628, P1, 33.79: +55.0; +54.8, +54.5, +54.2, +85.5
S1569, P1, 33.36: +61.1; +60.3, +58.9, +56.9, +86.5 (vibrations borrowed from the most alike state)

Would KEr3Te3Br18Cl4 split into other compounds? At each temperature in K, its lowest polymorph, that polymorph's free energy in meV per atom above the products', so that it splits where this is positive, and the reaction:
0 (static): S1, +45.0; 14 KEr3Te3Br18Cl4 → 23 ErBr3 + 3 K2ErBr5 + 8 KEr2Cl7 + 42 TeBr4
100: F1, +43.9; 14 KEr3Te3Br18Cl4 → 23 ErBr3 + 3 K2ErBr5 + 8 KEr2Cl7 + 42 TeBr4
200: F1, +42.5; 14 KEr3Te3Br18Cl4 → 26 ErBr3 + 8 KEr2Cl7 + 39 TeBr4 + 3 K2TeBr6
300: F1, +40.8; 14 KEr3Te3Br18Cl4 → 26 ErBr3 + 8 KEr2Cl7 + 39 TeBr4 + 3 K2TeBr6
450: F1, +37.6; 14 KEr3Te3Br18Cl4 → 26 ErBr3 + 8 KEr2Cl7 + 39 TeBr4 + 3 K2TeBr6
600: F1, +33.8; 14 KEr3Te3Br18Cl4 → 26 ErBr3 + 8 KEr2Cl7 + 39 TeBr4 + 3 K2TeBr6
750: F1, +34.8; 14 KEr3Te3Br18Cl4 → 26 ErBr3 + 8 KEr2Cl7 + 3 K2TeBr6 + 39 TeBr4 (gas)
900: F1, +56.0; 14 KEr3Te3Br18Cl4 → 23 ErBr3 + 3 K2ErBr5 + 8 KEr2Cl7 + 42 TeBr4 (gas)

In this potential, at 100 K KEr3Te3Br18Cl4 is unstable, and would split into ErBr3, K2ErBr5, KEr2Cl7 and TeBr4; at 200, 300, 450 and 600 K it is unstable, and would split into ErBr3, K2TeBr6, KEr2Cl7 and TeBr4; at 750 K it is unstable, and would split into ErBr3, K2TeBr6, KEr2Cl7 and TeBr4 gas; at 900 K it is unstable, and would split into ErBr3, K2ErBr5, KEr2Cl7 and TeBr4 gas. The products are the lowest mixture of the competing phases at each temperature, as ordered harmonic solids or ideal gases at 1 bar. There are no liquids, so a temperature at which a gas appears is rough. They form no solid solutions, which flatters a hot crystal. Nothing here says how fast it would split. Among the products at 0 K, ErBr3, K2ErBr5 and TeBr4 came from a known structure with an element swapped.

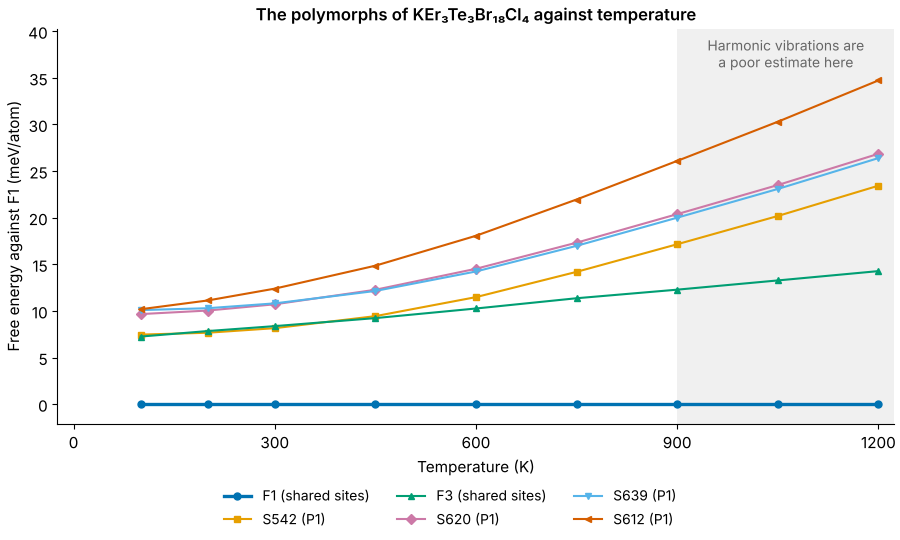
The free energies of the 6 polymorphs that come nearest to the lowest at some temperature up to 900 K, each with harmonic vibrations and any orderings of its own. The lowest is F1 from 100 to 900 K. The next is S542 at 300 K, 8.1 meV/atom higher, and F3 at 900 K, 12.3 meV/atom higher.

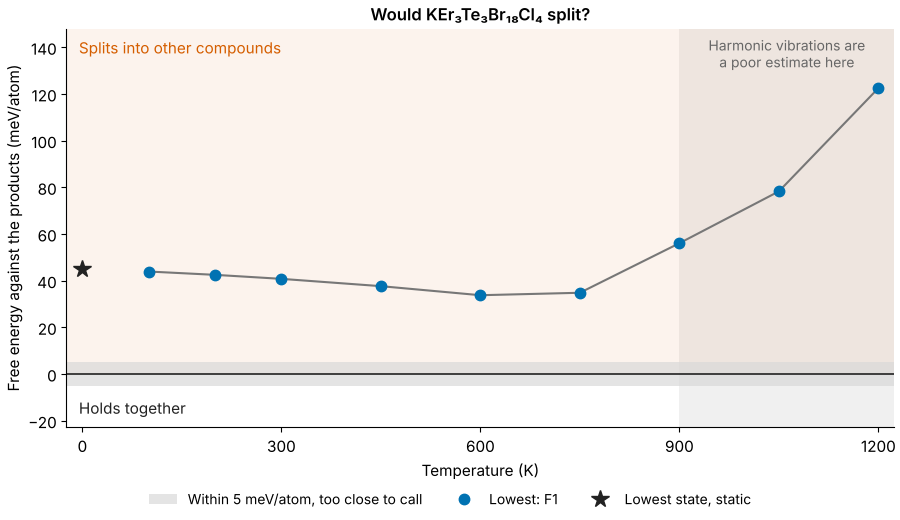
The free energy of the lowest polymorph against the lowest products at each temperature, in the learned potential with harmonic vibrations on both sides. It lies at +40.8 meV/atom at 300 K and +56.0 at 900 K. The products are ErBr3, K2TeBr6, KEr2Cl7 and TeBr4 at 300 K, and ErBr3, K2ErBr5, KEr2Cl7 and TeBr4 gas at 900 K. By 1200 K they are ErBr3, KErCl4, Br2 gas and TeBr gas. They form no solid solutions, and nothing is allowed to melt.
